# Polymorphs under pressure: K12Mg4Zn3Sn5F36, polymorph S57

DFT here is VASP in r²SCAN+rVV10.

The nominal charges in K12Mg4Zn3Sn5F36 are K +1, Mg +2, Zn +2, Sn +2 and F -1.

## The polymorphs of K12Mg4Zn3Sn5F36 under pressure

Pressure favours the denser polymorph, since its free energy rises at a rate equal to its volume. All are counted from S57, which has the lowest free energy at 300 K among those calculated in DFT, though it need not have the lowest static energy. To first order, one that lies ΔF above it and differs in volume by ΔV overtakes it at P = −ΔF/ΔV, where one GPa times one Å³ is 6.2415 meV. The static energy ΔE gives a second estimate, without vibrations or the orderings' entropy.

No new runs are needed for this. A static energy is that of the polymorph's lowest state, as it was relaxed for the ranking in r²SCAN+rVV10, with no spin–orbit coupling, and a volume is the mean over its states by their shares at 300 K. The free energies are those of the polymorphs' ranking, which adds the learned potential's harmonic vibrations and the orderings' entropy to DFT's energies. A relaxation settles a volume only roughly, so a ΔV within a chosen 0.5%, here 0.073 Å³/atom, is taken to leave the crossing unresolved.

| polymorph | volume (Å³/atom) | ΔV (Å³/atom) | ΔF at 300 K (meV/atom) | static ΔE (meV/atom) | crossing at 300 K (GPa) | static crossing (GPa) |
| --- | --- | --- | --- | --- | --- | --- |
| S57 | 14.507 | 0.000 | 0.00 | 0.00 | — | — |
| S73 | 14.656 | +0.149 | +0.11 | +1.75 | none | none |
| S103 | 14.329 | -0.178 | +0.82 | -0.08 | 0.74 | already lower |
| F2 | 15.084 | +0.577 | +1.65 | +1.97 | none | none |
| F1 | 15.357 | +0.850 | +1.94 | +2.18 | none | none |
| F3 | 15.199 | +0.692 | +2.47 | +2.08 | none | none |
| S37 | 15.384 | +0.877 | +4.43 | +3.38 | none | none |
| S60 | 15.606 | +1.099 | +5.84 | +6.08 | none | none |
| S748 | 15.498 | +0.991 | +12.24 | +12.73 | none | none |
| S2340 | 14.964 | +0.457 | +20.90 | +23.00 | none | none |

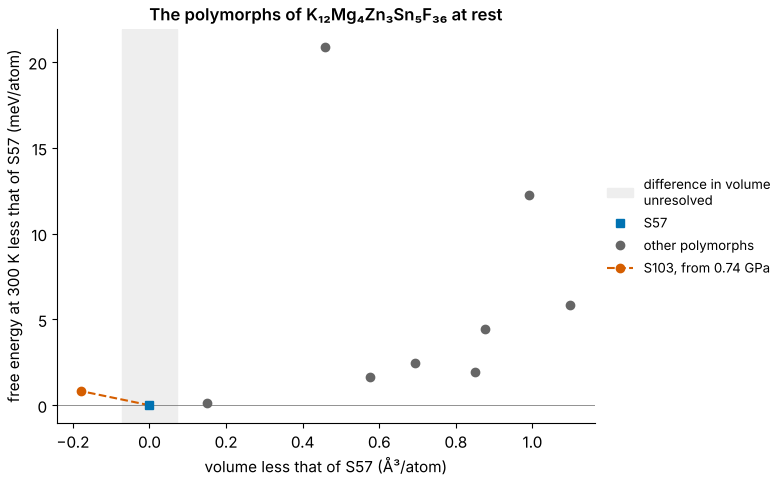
Each polymorph's free energy at 300 K against its static volume, both counted from those of S57. Pressure favours the points to the left. A dashed line leads to each polymorph that takes over, and its steepness is proportional to the pressure at which it does.

First order neglects that two polymorphs may compress differently, so it holds only at a pressure that is small beside the bulk modulus. That of S57 is 46.2 GPa, and the order is followed to a fifth of it, 9.2 GPa. At 300 K, S103 takes over from S57 at 0.82/(0.178 × 6.2415) = 0.74 GPa. Moving their difference in volume by 0.073 either way makes that 0.52 to 1.25 GPa, and each meV per atom of error in their free energies moves it by 0.90 GPa.

### How far to trust it

The thermal terms are the learned potential's and harmonic, which is poor for a polymorph with soft modes, and nothing here measures their error. The volumes are static ones at rest, so thermal expansion is left out. Only polymorphs that were calculated in DFT are compared, so a denser one that is high at rest would be missed, and so would decomposition into other compounds.
